# The orderings of CsAlSnAs2 on framework F2

The nominal charges in CsAlSnAs2 are Cs +1, Al +3, Sn +2 and As -3. This lists ways in which its elements can be arranged on one framework, each relaxed, atoms and cell together. These energies come from a learned interatomic potential, not from DFT, and are for static structures at zero pressure.

Framework F2 was taken from state S3. In its cell of 40 atoms, Al and Sn share sites, which gives 12870 arrangements. With the shared sites taken as alike it has space group P21/m, and 8 symmetry operations map the cell on itself. Symmetry leaves 1798 distinct ones, and all were relaxed.

The mean cell, in Å and degrees: a 8.070, b 11.077, c 14.143, α 92.9, β 73.4, γ 90.0
Its other atoms, in fractional coordinates:
Cs 0.195 0.930 0.359
Cs 0.804 0.070 0.641
Cs 0.921 0.343 0.908
Cs 0.079 0.657 0.092
Cs 0.695 0.929 0.360
Cs 0.305 0.070 0.640
Cs 0.421 0.343 0.909
Cs 0.580 0.658 0.091
As 0.949 0.662 0.356
As 0.051 0.339 0.645
As 0.324 0.923 0.102
As 0.675 0.077 0.897
As 0.288 0.402 0.176
As 0.712 0.598 0.824
As 0.929 0.199 0.392
As 0.070 0.800 0.608
As 0.446 0.661 0.356
As 0.554 0.339 0.645
As 0.824 0.923 0.103
As 0.177 0.077 0.897
As 0.787 0.401 0.175
As 0.214 0.599 0.824
As 0.428 0.200 0.392
As 0.572 0.800 0.608
The shared sites:
1 0.082 0.062 0.086
2 0.919 0.937 0.913
3 0.203 0.520 0.343
4 0.852 0.672 0.545
5 0.797 0.481 0.657
6 0.148 0.329 0.455
7 0.020 0.265 0.211
8 0.980 0.733 0.788
9 0.581 0.064 0.087
10 0.419 0.936 0.913
11 0.704 0.520 0.343
12 0.352 0.674 0.545
13 0.296 0.480 0.657
14 0.647 0.326 0.455
15 0.519 0.266 0.211
16 0.481 0.735 0.789

Each line gives the elements on the shared sites in that order, the space group before relaxing if it isn't P1, the number of arrangements that symmetry makes the same as this one, the relaxed volume in Å³/atom, and the energy in meV per atom above the lowest state of CsAlSnAs2 that the search found. These are the 100 lowest of the 1798, in no order.

Al Al Sn Sn Al Al Sn Sn Al Al Sn Al Sn Al Sn Sn, Cm, ×4, 30.23, +4.2
Sn Al Sn Al Sn Sn Al Sn Al Al Al Al Sn Al Sn Sn, ×8, 30.21, +20.6
Al Al Al Sn Al Sn Sn Sn Al Al Al Sn Al Sn Sn Sn, P21/m, ×1, 30.19, +2.1
Sn Al Sn Sn Al Al Al Sn Sn Al Sn Sn Al Al Al Sn, Pm, ×2, 30.14, +8.2
Al Al Sn Al Sn Sn Sn Sn Sn Al Al Sn Al Al Al Sn, ×8, 30.18, +20.0
Sn Sn Sn Sn Al Al Al Al Al Al Al Al Sn Sn Sn Sn, ×8, 30.10, +6.8
Al Al Sn Sn Al Al Al Sn Sn Al Sn Al Sn Al Sn Sn, Cm, ×4, 30.21, +20.9
Al Sn Sn Al Sn Al Sn Al Al Al Al Al Sn Sn Sn Sn, Cm, ×4, 30.17, +5.5
Sn Sn Al Al Sn Sn Al Al Sn Al Sn Al Sn Al Al Sn, Cm, ×4, 30.09, +10.3
Al Sn Al Al Sn Sn Sn Al Sn Al Al Sn Al Sn Al Sn, ×8, 30.10, +6.2
Sn Sn Sn Al Sn Al Al Al Al Al Sn Sn Al Al Sn Sn, ×8, 30.12, +7.3
Al Sn Sn Al Al Al Sn Sn Al Al Al Sn Al Sn Sn Sn, ×8, 30.19, +21.3
Sn Sn Al Sn Al Sn Al Al Sn Al Al Sn Al Sn Al Sn, Cm, ×4, 30.07, +7.7
Sn Al Al Al Al Sn Al Sn Al Al Al Sn Sn Sn Sn Sn, Cm, ×4, 30.18, +19.5
Sn Sn Sn Al Sn Al Al Al Al Sn Al Sn Al Sn Sn Al, ×8, 30.08, +9.8
Al Al Sn Al Al Al Sn Sn Sn Al Sn Sn Sn Al Al Sn, Cm, ×4, 30.21, +20.3
Al Al Sn Sn Al Al Sn Al Al Sn Sn Sn Al Al Sn Sn, Cm, ×4, 30.21, +21.4
Al Sn Al Al Sn Sn Sn Al Al Al Sn Sn Al Al Sn Sn, ×8, 30.15, +5.0
Sn Sn Al Al Sn Sn Al Al Al Al Al Al Sn Sn Sn Sn, ×8, 30.12, +7.8
Sn Sn Al Al Sn Sn Al Al Sn Sn Al Al Sn Sn Al Al, Pm, ×2, 30.08, +14.5
Al Sn Sn Al Sn Al Sn Al Al Sn Sn Al Sn Al Sn Al, Pm, ×2, 30.13, +7.1
Al Al Sn Al Sn Al Sn Sn Al Al Sn Al Sn Al Sn Sn, P21/m, ×1, 30.21, +3.6
Sn Al Sn Sn Al Al Al Sn Al Al Sn Al Sn Al Sn Sn, Cm, ×4, 30.17, +5.5
Al Sn Al Al Sn Sn Sn Sn Sn Al Al Sn Al Sn Al Al, ×8, 30.14, +21.5
Sn Al Al Sn Al Sn Al Sn Sn Al Sn Sn Al Al Al Sn, Cm, ×4, 30.13, +6.7
Sn Sn Al Al Sn Sn Sn Al Al Al Al Sn Al Sn Al Sn, ×8, 30.15, +21.5
Al Al Sn Sn Al Al Sn Sn Al Sn Sn Sn Al Al Sn Al, Cm, ×4, 30.18, +6.0
Al Al Sn Al Al Sn Sn Sn Al Al Al Sn Al Sn Sn Sn, ×8, 30.23, +20.5
Al Al Al Sn Al Sn Sn Sn Al Al Sn Al Sn Al Sn Sn, P-1, ×4, 30.21, +3.6
Al Al Sn Al Sn Al Sn Sn Al Sn Sn Al Al Al Sn Sn, ×8, 30.21, +21.6
Sn Sn Sn Al Sn Al Al Al Sn Sn Al Al Sn Sn Al Al, Cm, ×4, 30.06, +14.4
Al Sn Al Al Sn Sn Sn Al Sn Al Sn Al Sn Al Al Sn, ×8, 30.12, +7.3
Al Sn Sn Al Sn Al Sn Al Al Al Sn Sn Al Al Sn Sn, ×8, 30.18, +5.6
Al Sn Al Sn Al Sn Sn Al Al Sn Al Sn Al Sn Sn Al, Pm, ×2, 30.12, +5.2
Sn Sn Al Al Sn Sn Al Al Al Sn Al Sn Al Sn Sn Al, Cm, ×4, 30.09, +9.2
Al Al Al Al Al Sn Sn Sn Sn Al Sn Sn Sn Al Al Sn, ×8, 30.19, +19.9
Al Al Al Sn Al Sn Sn Al Al Sn Sn Sn Al Al Sn Sn, Cm, ×4, 30.19, +19.9
Al Sn Al Al Al Sn Sn Sn Al Al Al Sn Al Sn Sn Sn, ×8, 30.18, +20.3
Al Al Al Al Al Sn Sn Sn Sn Sn Al Sn Sn Sn Al Al, ×8, 30.13, +21.3
Al Sn Sn Sn Al Al Sn Al Al Sn Sn Al Sn Al Sn Al, Cm, ×4, 30.15, +7.7
Al Sn Al Al Sn Sn Sn Al Al Al Al Al Sn Sn Sn Sn, Cm, ×4, 30.17, +6.0
Sn Sn Sn Al Sn Al Al Al Sn Al Sn Al Sn Al Al Sn, Cm, ×4, 30.08, +9.8
Al Sn Sn Sn Sn Al Sn Al Al Al Al Sn Al Al Sn Sn, ×8, 30.18, +21.5
Al Al Sn Al Al Sn Sn Sn Sn Al Al Sn Al Sn Al Sn, ×8, 30.17, +20.6
Al Al Sn Sn Al Al Sn Sn Al Al Sn Sn Al Al Sn Sn, Pm, ×2, 30.22, +4.7
Sn Sn Al Sn Al Sn Sn Al Al Al Al Al Sn Sn Al Sn, ×8, 30.15, +21.5
Al Al Sn Sn Al Sn Sn Sn Al Al Al Sn Al Al Sn Sn, Cm, ×4, 30.22, +18.2
Al Al Sn Al Sn Al Sn Sn Al Sn Sn Al Sn Al Sn Al, Cm, ×4, 30.16, +4.9
Sn Al Sn Al Al Sn Al Sn Al Al Al Al Sn Sn Sn Sn, ×8, 30.19, +21.4
Sn Al Sn Sn Al Al Al Sn Sn Al Sn Al Sn Al Al Sn, Cm, ×4, 30.14, +7.7
Al Al Sn Sn Al Al Sn Sn Al Sn Al Sn Al Sn Sn Al, Cm, ×4, 30.15, +4.5
Al Sn Al Sn Al Sn Al Al Sn Al Al Sn Al Sn Sn Sn, ×8, 30.13, +20.2
Sn Al Sn Al Sn Al Al Sn Sn Al Al Sn Al Sn Al Sn, ×8, 30.13, +7.2
Al Sn Al Al Sn Sn Sn Sn Al Al Al Sn Al Sn Sn Al, ×8, 30.19, +20.0
Al Sn Sn Al Sn Al Sn Al Al Al Al Sn Al Sn Sn Sn, ×8, 30.15, +5.1
Al Al Sn Sn Al Al Al Sn Sn Al Sn Sn Al Al Sn Sn, Cm, ×4, 30.22, +21.4
Al Al Al Al Al Sn Sn Sn Sn Al Al Sn Sn Sn Al Sn, Cm, ×4, 30.18, +19.4
Al Sn Sn Al Sn Al Sn Al Sn Sn Al Sn Al Sn Al Al, ×8, 30.09, +9.7
Al Al Al Sn Al Sn Sn Al Al Sn Al Sn Al Sn Sn Sn, Cm, ×4, 30.18, +18.7
Sn Al Sn Al Al Al Al Sn Al Al Sn Sn Sn Al Sn Sn, Cm, ×4, 30.21, +20.4
Al Sn Sn Al Al Al Sn Sn Al Al Al Al Sn Sn Sn Sn, ×8, 30.21, +21.7
Sn Sn Sn Al Sn Al Al Al Sn Sn Sn Al Sn Al Al Al, P21/m, ×1, 30.04, +13.9
Sn Sn Al Sn Al Sn Al Al Sn Al Al Al Sn Sn Al Sn, ×8, 30.09, +9.1
Sn Sn Sn Al Sn Al Al Al Al Al Sn Al Sn Al Sn Sn, P-1, ×4, 30.10, +6.7
Sn Al Sn Sn Al Al Sn Sn Al Al Sn Al Sn Al Al Sn, Cm, ×4, 30.21, +20.9
Sn Sn Sn Al Sn Al Al Al Sn Al Al Al Sn Sn Al Sn, Cm, ×4, 30.10, +10.3
Al Sn Sn Sn Al Al Sn Al Sn Al Al Al Sn Sn Al Sn, P-1, ×4, 30.10, +6.8
Al Al Sn Sn Al Al Sn Al Al Sn Sn Al Sn Al Sn Sn, ×8, 30.21, +21.0
Sn Sn Sn Sn Al Al Al Al Sn Al Sn Sn Al Al Al Sn, Cm, ×4, 30.10, +10.8
Sn Sn Al Al Sn Sn Al Al Sn Sn Al Sn Al Sn Al Al, Cm, ×4, 30.06, +12.8
Sn Al Sn Al Sn Al Sn Sn Al Al Al Sn Al Sn Al Sn, ×8, 30.19, +20.4
Al Sn Al Sn Al Sn Sn Al Al Al Al Sn Al Sn Sn Sn, Cm, ×4, 30.14, +3.3
Al Al Al Al Al Sn Sn Sn Al Al Sn Sn Sn Al Sn Sn, ×8, 30.24, +18.5
Al Sn Al Sn Al Al Sn Al Al Al Al Sn Sn Sn Sn Sn, ×8, 30.17, +20.7
Sn Al Al Al Sn Sn Al Sn Sn Al Al Sn Al Sn Al Sn, Cm, ×4, 30.13, +6.5
Sn Al Sn Sn Al Sn Al Sn Al Al Al Sn Al Al Sn Sn, ×8, 30.18, +19.6
Al Sn Al Sn Al Sn Sn Al Al Sn Al Sn Sn Al Sn Al, ×8, 30.14, +21.5
Al Al Sn Sn Al Al Sn Sn Al Sn Al Al Al Sn Sn Sn, ×8, 30.19, +21.3
Al Al Sn Sn Al Sn Sn Sn Sn Al Al Al Sn Al Al Sn, ×8, 30.18, +20.2
Sn Sn Al Al Sn Sn Al Sn Al Al Al Sn Al Sn Sn Al, ×8, 30.14, +21.6
Al Al Al Sn Al Sn Sn Sn Al Al Sn Sn Al Al Sn Sn, Cm, ×4, 30.19, +3.3
Sn Al Al Al Al Sn Al Sn Al Sn Al Sn Sn Sn Sn Al, ×8, 30.13, +21.4
Al Sn Al Al Sn Sn Sn Al Sn Al Sn Sn Al Al Al Sn, P-1, ×4, 30.10, +6.7
Sn Sn Al Sn Al Sn Al Al Sn Al Sn Sn Al Al Al Sn, Cm, ×4, 30.09, +9.1
Sn Sn Sn Al Sn Al Al Al Sn Sn Al Sn Al Sn Al Al, P-1, ×4, 30.05, +13.5
Al Sn Sn Sn Al Al Sn Al Al Al Al Sn Al Sn Sn Sn, Cm, ×4, 30.15, +4.6
Al Al Sn Al Al Al Sn Sn Al Al Sn Sn Sn Al Sn Sn, Cm, ×4, 30.25, +19.0
Al Sn Al Sn Al Sn Sn Al Sn Al Al Al Sn Sn Al Sn, ×8, 30.10, +6.3
Sn Al Al Sn Al Sn Sn Sn Al Al Sn Al Sn Al Al Sn, ×8, 30.19, +20.5
Sn Sn Al Al Sn Sn Al Al Sn Al Al Al Sn Sn Al Sn, Cm, ×4, 30.11, +10.6
Al Al Sn Al Sn Al Sn Al Al Sn Sn Al Sn Al Sn Sn, Cm, ×4, 30.20, +20.3
Al Al Sn Sn Al Al Sn Sn Al Al Al Sn Sn Al Sn Sn, ×8, 30.24, +21.3
Al Sn Sn Sn Al Sn Sn Al Al Sn Al Sn Al Al Sn Al, Cm, ×4, 30.16, +21.5
Al Al Sn Sn Al Al Sn Al Al Sn Al Sn Al Sn Sn Sn, Cm, ×4, 30.20, +19.9
Sn Al Al Al Al Sn Al Sn Al Al Sn Sn Sn Al Sn Sn, ×8, 30.18, +20.0
Sn Sn Al Sn Al Sn Al Al Al Al Al Sn Al Sn Sn Sn, P-1, ×4, 30.09, +4.9
Al Sn Al Al Sn Sn Sn Al Al Al Al Sn Al Sn Sn Sn, ×8, 30.15, +4.6
Al Sn Sn Sn Al Al Sn Al Al Sn Sn Sn Al Al Sn Al, Pm, ×2, 30.16, +8.1
Sn Sn Sn Al Sn Al Al Al Sn Al Sn Sn Al Al Al Sn, ×8, 30.09, +10.4
Sn Sn Al Sn Al Sn Al Al Sn Sn Al Sn Al Sn Al Al, P21/m, ×1, 30.04, +11.2

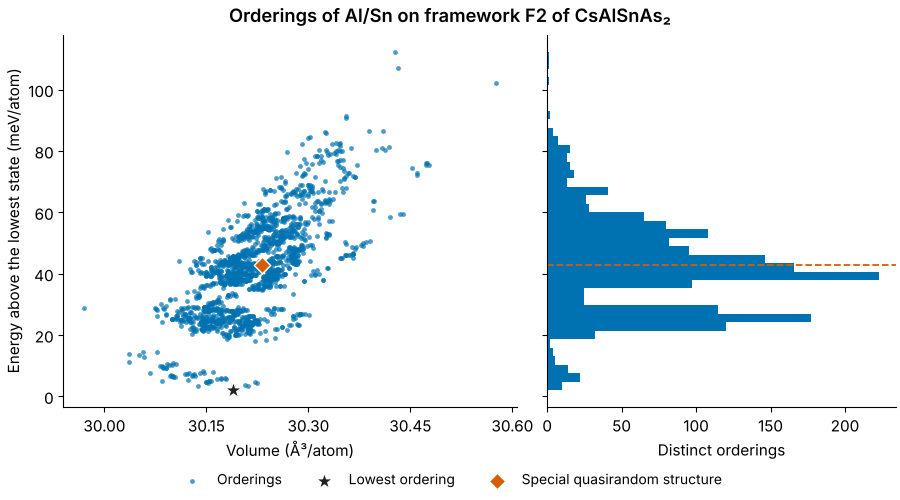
The 1,798 distinct orderings of Al/Sn in the 40-atom cell of framework F2 lie from +2.1 to +112.4 meV/atom once relaxed. The special quasirandom structure lies at +43.0. The mean over all arrangements is +41.5.
